# The orderings of Na4Tl2Zn12Ag3Hg3Au36 on framework F4

The nominal charges in Na4Tl2Zn12Ag3Hg3Au36 are Na +1, Tl +1, Zn +2, Ag +1, Hg +1 and Au -1. This lists ways in which its elements can be arranged on one framework, each relaxed, atoms and cell together. These energies come from a learned interatomic potential, not from DFT, and are for static structures at zero pressure.

Framework F4 was taken from state S3766. In its cell of 60 atoms, Na, Ag, Hg and Tl share sites, which gives 277200 arrangements. With the shared sites taken as alike it has space group P1, and 1 symmetry operations map the cell on itself. 1489 distinct ones were relaxed. A lattice cluster expansion proposed most of them, by importance sampling, but every energy is the potential's own. In 174 the atoms left the framework as they relaxed.

The mean cell, in Å and degrees: a 8.650, b 9.631, c 13.366, α 81.4, β 80.0, γ 77.0
Its other atoms, in fractional coordinates:
Zn 0.575 0.838 0.840
Zn 0.176 0.242 0.912
Zn 0.687 0.217 0.969
Zn 0.058 0.789 0.860
Zn 0.619 0.335 0.521
Zn 0.188 0.787 0.456
Zn 0.272 0.254 0.508
Zn 0.668 0.849 0.446
Zn 0.234 0.681 0.254
Zn 0.294 0.226 0.144
Zn 0.984 0.779 0.139
Zn 0.816 0.062 0.258
Au 0.886 0.386 0.961
Au 0.255 0.763 0.008
Au 0.795 0.725 0.013
Au 0.397 0.346 0.959
Au 0.944 0.198 0.815
Au 0.509 0.145 0.818
Au 0.368 0.697 0.804
Au 0.187 0.494 0.808
Au 0.859 0.629 0.821
Au 0.261 0.980 0.837
Au 0.782 0.976 0.885
Au 0.842 0.887 0.696
Au 0.762 0.184 0.667
Au 0.252 0.234 0.707
Au 0.166 0.727 0.659
Au 0.649 0.690 0.673
Au 0.920 0.718 0.542
Au 0.562 0.140 0.412
Au 0.339 0.975 0.484
Au 0.849 0.030 0.489
Au 0.768 0.553 0.451
Au 0.961 0.292 0.498
Au 0.334 0.465 0.589
Au 0.462 0.693 0.531
Au 0.328 0.324 0.311
Au 0.136 0.524 0.430
Au 0.726 0.726 0.262
Au 0.774 0.313 0.332
Au 0.709 0.972 0.109
Au 0.735 0.490 0.149
Au 0.175 0.960 0.178
Au 0.491 0.738 0.140
Au 0.599 0.244 0.165
Au 0.965 0.823 0.335
Au 0.366 0.495 0.129
Au 0.989 0.243 0.143
The shared sites:
1 0.008 0.481 0.259
2 0.109 0.115 0.348
3 0.450 0.963 0.275
4 0.493 0.541 0.348
5 0.094 0.527 0.025
6 0.958 0.443 0.665
7 0.425 0.005 0.014
8 0.579 0.558 0.950
9 0.007 0.032 0.006
10 0.097 0.033 0.645
11 0.560 0.429 0.740
12 0.514 0.008 0.637

Each line gives the elements on the shared sites in that order, the space group before relaxing if it isn't P1, the number of arrangements that symmetry makes the same as this one, the relaxed volume in Å³/atom, and the energy in meV per atom above the lowest state of Na4Tl2Zn12Ag3Hg3Au36 that the search found. These are the 100 lowest of the 1489, in no order.

Na Ag Ag Hg Tl Tl Hg Na Ag Na Na Hg, ×1, 17.33, +52.2, left the framework
Na Ag Na Hg Hg Tl Tl Ag Ag Na Hg Na, ×1, 17.57, +56.9
Hg Hg Ag Na Tl Hg Ag Na Ag Na Na Tl, ×1, 17.27, +56.7
Na Hg Na Hg Ag Tl Ag Hg Ag Na Tl Na, ×1, 17.59, +54.3
Hg Ag Tl Na Ag Tl Hg Na Hg Na Na Ag, ×1, 17.61, +56.6, left the framework
Na Hg Na Hg Tl Tl Ag Ag Ag Na Hg Na, ×1, 17.55, +56.9
Na Ag Tl Hg Ag Hg Na Hg Ag Na Tl Na, ×1, 17.57, +56.4
Na Ag Na Hg Ag Tl Hg Hg Ag Na Tl Na, ×1, 17.61, +53.3
Na Ag Na Hg Hg Tl Ag Hg Ag Na Tl Na, ×1, 17.59, +54.2
Na Hg Ag Ag Hg Tl Hg Na Ag Na Na Tl, ×1, 17.33, +48.3, left the framework
Hg Ag Hg Na Ag Tl Hg Na Ag Na Na Tl, ×1, 17.30, +53.7
Na Tl Ag Ag Hg Hg Na Ag Hg Na Na Tl, ×1, 17.29, +52.2, left the framework
Na Hg Ag Hg Tl Tl Ag Na Ag Na Na Hg, ×1, 17.35, +47.8, left the framework
Na Ag Tl Ag Hg Hg Hg Na Ag Na Na Tl, ×1, 17.38, +53.6, left the framework
Na Hg Na Ag Hg Hg Ag Tl Ag Na Tl Na, ×1, 17.59, +55.6
Na Ag Ag Hg Ag Tl Hg Na Hg Na Na Tl, ×1, 17.33, +53.1, left the framework
Hg Ag Na Hg Ag Hg Na Tl Ag Na Tl Na, ×1, 17.57, +56.8
Na Hg Na Ag Ag Hg Hg Tl Ag Na Tl Na, ×1, 17.64, +55.2
Na Hg Na Hg Ag Tl Ag Tl Ag Na Hg Na, ×1, 17.62, +55.9
Hg Ag Hg Na Na Tl Ag Hg Ag Na Na Tl, ×1, 17.55, +53.4, left the framework
Na Ag Ag Hg Hg Tl Ag Na Hg Na Na Tl, ×1, 17.17, +51.1, left the framework
Na Ag Na Hg Hg Hg Na Ag Ag Tl Tl Na, ×1, 17.54, +56.0
Na Ag Na Hg Hg Tl Ag Hg Ag Tl Na Na, ×1, 17.55, +55.0
Na Hg Ag Ag Tl Tl Ag Na Hg Na Na Hg, ×1, 17.22, +51.4, left the framework
Na Ag Na Hg Ag Tl Hg Tl Ag Na Hg Na, ×1, 17.65, +54.5
Na Hg Tl Ag Ag Hg Hg Na Ag Na Na Tl, ×1, 17.38, +56.5, left the framework
Hg Hg Ag Ag Tl Hg Ag Na Na Tl Na Na, ×1, 17.60, +55.7
Na Ag Na Hg Ag Hg Hg Tl Ag Na Na Tl, ×1, 17.61, +57.0
Na Ag Tl Hg Ag Na Hg Hg Tl Na Na Ag, ×1, 17.66, +55.3, left the framework
Na Ag Na Hg Hg Tl Ag Tl Ag Na Hg Na, ×1, 17.62, +55.7
Na Ag Na Ag Hg Hg Hg Tl Ag Na Tl Na, ×1, 17.63, +55.1
Na Ag Na Hg Hg Ag Na Hg Ag Tl Tl Na, ×1, 17.54, +56.6
Tl Ag Na Hg Hg Tl Ag Hg Ag Na Na Na, ×1, 17.57, +56.2
Na Ag Tl Hg Ag Hg Hg Tl Ag Na Na Na, ×1, 17.62, +56.7
Tl Ag Hg Tl Ag Hg Ag Na Na Na Na Hg, ×1, 17.01, +56.0, left the framework
Hg Hg Ag Na Na Tl Ag Na Ag Tl Na Hg, ×1, 17.24, +57.1
Na Ag Hg Hg Ag Hg Ag Na Tl Na Na Tl, ×1, 17.64, +56.1, left the framework
Na Ag Na Hg Ag Hg Tl Tl Ag Na Hg Na, ×1, 17.65, +56.1
Tl Ag Na Ag Hg Hg Hg Tl Ag Na Na Na, ×1, 17.59, +56.1
Hg Hg Ag Na Hg Tl Ag Na Ag Na Na Tl, ×1, 17.25, +53.1
Na Ag Hg Ag Hg Tl Hg Na Ag Na Na Tl, ×1, 17.36, +50.2, left the framework
Ag Hg Na Ag Hg Tl Hg Na Ag Na Na Tl, ×1, 17.68, +55.0, left the framework
Na Ag Na Hg Tl Hg Ag Hg Ag Na Tl Na, ×1, 17.57, +56.6
Hg Hg Na Tl Ag Hg Tl Ag Ag Na Na Na, ×1, 17.60, +55.5, left the framework
Na Hg Na Hg Hg Tl Ag Ag Ag Na Na Tl, ×1, 17.65, +56.8
Na Hg Hg Ag Hg Tl Ag Na Ag Na Na Tl, ×1, 17.37, +47.7, left the framework
Na Ag Na Hg Ag Hg Tl Hg Ag Na Tl Na, ×1, 17.61, +54.4
Na Ag Na Ag Hg Tl Hg Tl Ag Na Hg Na, ×1, 17.63, +55.5
Na Ag Na Hg Hg Hg Ag Tl Ag Na Tl Na, ×1, 17.61, +55.2
Na Hg Ag Ag Ag Tl Hg Na Hg Na Na Tl, ×1, 17.33, +51.3, left the framework
Na Hg Ag Na Hg Tl Ag Na Ag Hg Na Tl, ×1, 17.22, +56.0
Na Ag Na Hg Ag Hg Hg Tl Ag Na Tl Na, ×1, 17.64, +54.0
Na Ag Na Hg Ag Hg Tl Ag Tl Na Hg Na, ×1, 17.69, +55.7
Tl Ag Na Hg Ag Hg Na Hg Ag Na Tl Na, ×1, 17.56, +55.9
Na Hg Ag Ag Hg Tl Ag Na Hg Na Na Tl, ×1, 17.33, +47.8, left the framework
Na Ag Ag Ag Hg Tl Hg Na Hg Na Na Tl, ×1, 17.28, +52.7, left the framework
Na Ag Tl Tl Ag Na Hg Hg Hg Na Na Ag, ×1, 17.66, +52.1, left the framework
Na Ag Na Hg Ag Tl Ag Tl Hg Hg Na Na, ×1, 17.63, +54.8, left the framework
Na Na Hg Ag Hg Tl Hg Ag Ag Na Na Tl, ×1, 17.25, +50.4, left the framework
Hg Hg Na Ag Ag Tl Hg Na Ag Na Na Tl, ×1, 17.54, +54.4
Na Hg Na Hg Ag Hg Ag Tl Ag Na Tl Na, ×1, 17.61, +55.1
Ag Hg Ag Na Hg Tl Hg Na Ag Na Na Tl, ×1, 17.29, +53.7
Hg Na Ag Hg Tl Na Ag Na Ag Tl Na Hg, ×1, 17.56, +54.4, left the framework
Na Hg Na Ag Hg Tl Ag Tl Ag Na Hg Na, ×1, 17.60, +56.3
Na Hg Ag Ag Tl Tl Hg Na Ag Na Na Hg, ×1, 17.28, +50.7, left the framework
Na Ag Na Hg Ag Tl Hg Hg Ag Na Na Tl, ×1, 17.58, +56.4
Na Na Ag Ag Hg Hg Hg Tl Ag Na Na Tl, ×1, 17.38, +49.2, left the framework
Na Tl Na Hg Hg Hg Ag Ag Ag Na Tl Na, ×1, 17.54, +57.2
Tl Hg Na Ag Hg Hg Ag Na Ag Na Na Tl, ×1, 17.54, +55.1, left the framework
Na Hg Ag Hg Hg Tl Ag Na Ag Na Na Tl, ×1, 17.16, +47.0, left the framework
Na Ag Na Ag Hg Tl Hg Hg Ag Na Tl Na, ×1, 17.60, +54.4
Na Ag Na Hg Hg Tl Ag Hg Ag Na Na Tl, ×1, 17.55, +57.0
Na Hg Na Hg Tl Hg Ag Ag Ag Na Tl Na, ×1, 17.55, +56.0
Ag Hg Na Na Tl Na Hg Tl Ag Ag Na Hg, ×1, 17.60, +54.4, left the framework
Na Ag Na Hg Hg Hg Tl Ag Ag Na Tl Na, ×1, 17.58, +56.2
Na Hg Na Ag Hg Tl Ag Hg Ag Na Tl Na, ×1, 17.57, +54.9
Na Ag Ag Hg Hg Tl Hg Na Ag Na Na Tl, ×1, 17.36, +49.6, left the framework
Hg Hg Na Ag Na Tl Na Tl Ag Hg Na Ag, ×1, 17.64, +55.3, left the framework
Na Hg Na Hg Ag Tl Ag Hg Ag Na Na Tl, ×1, 17.66, +55.6
Na Hg Hg Hg Ag Tl Ag Na Ag Na Na Tl, ×1, 17.15, +48.9, left the framework
Tl Na Hg Ag Hg Tl Ag Na Ag Hg Na Na, ×1, 17.54, +54.6
Na Hg Na Hg Hg Tl Ag Ag Ag Na Tl Na, ×1, 17.56, +54.7
Na Ag Na Hg Ag Hg Na Tl Ag Hg Tl Na, ×1, 17.56, +55.9
Na Ag Na Ag Hg Hg Tl Hg Ag Na Tl Na, ×1, 17.60, +55.6
Na Ag Na Hg Ag Hg Hg Na Ag Tl Tl Na, ×1, 17.60, +56.6
Na Hg Na Hg Ag Tl Hg Ag Ag Na Tl Na, ×1, 17.59, +54.8
Na Na Ag Hg Hg Tl Ag Na Ag Na Hg Tl, ×1, 17.41, +52.1, left the framework
Na Hg Ag Hg Tl Hg Ag Na Ag Na Na Tl, ×1, 17.16, +48.1, left the framework
Na Ag Hg Hg Hg Tl Ag Na Ag Na Na Tl, ×1, 17.39, +48.7, left the framework
Na Ag Ag Ag Hg Hg Hg Tl Na Na Na Tl, ×1, 17.34, +52.3, left the framework
Na Ag Na Hg Hg Tl Hg Ag Ag Na Tl Na, ×1, 17.58, +54.8
Na Ag Na Ag Hg Hg Tl Tl Ag Hg Na Na, ×1, 17.57, +56.9
Na Ag Tl Hg Ag Na Hg Hg Ag Tl Na Na, ×1, 17.61, +56.7
Na Ag Na Ag Hg Hg Tl Tl Ag Na Hg Na, ×1, 17.63, +57.1
Hg Na Ag Na Tl Na Ag Tl Ag Hg Na Hg, ×1, 17.54, +53.3, left the framework
Tl Ag Hg Ag Hg Hg Na Na Ag Na Na Tl, ×1, 17.31, +56.8
Na Hg Na Ag Ag Hg Tl Hg Ag Tl Na Na, ×1, 17.59, +56.0
Na Hg Na Ag Ag Hg Tl Tl Ag Na Hg Na, ×1, 17.64, +57.3
Na Ag Na Hg Hg Tl Hg Tl Ag Na Na Ag, ×1, 17.58, +57.2
Hg Hg Tl Na Ag Na Hg Ag Ag Tl Na Na, ×1, 17.55, +56.7

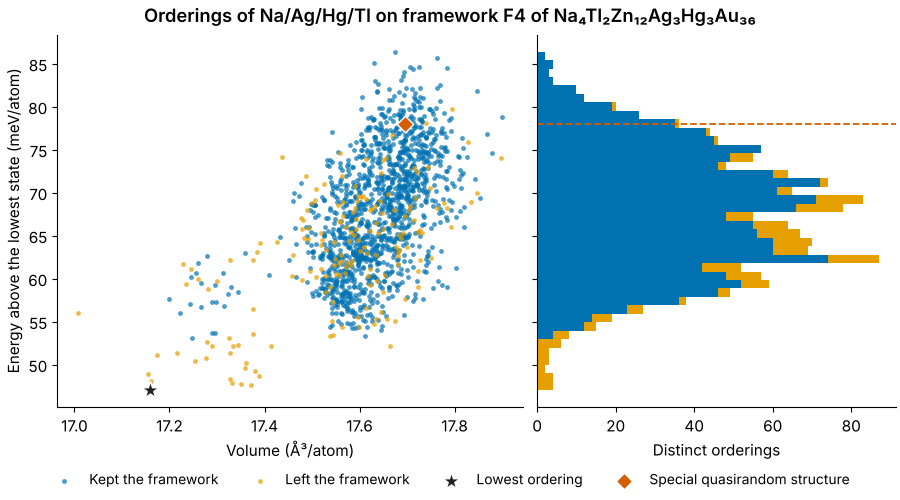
A sample of 1,489 orderings of Na/Ag/Hg/Tl in the 60-atom cell of framework F4, weighted towards low energies, lies from +47.0 to +86.4 meV/atom once relaxed. The special quasirandom structure lies at +78.0. In 174 the atoms left the framework.
